# The electronic properties of each polymorph of Ho2Re3H18

The nominal charges in Ho2Re3H18 are Ho +3, Re +4 and H -1. A search with a learned interatomic potential found its low states, of which a few were chosen to stand for the rest. The states were relaxed in DFT (VASP 6.6.1, r²SCAN+rVV10, PAW, a cutoff of 600 eV, no spin-orbit coupling and no U), keeping their symmetry. They were picked by the potential's energies, as the lowest states of the close polymorphs and of some unlike ones, so some low states are left out. The relaxations used a coarser k-mesh than the final energies and bands. Spins started parallel, so other magnetic orders weren't tried here. The 4f electrons of Ho were held in the core. A structure is given by its space group, its conventional cell in Å and degrees, and one atom of each site, with its Wyckoff position and fractional coordinates. Wave vectors and meshes refer to the primitive cell that was calculated, which isn't always the one printed. An atom's neighbours are those within 1.2 times the distance of its nearest, with each distance scaled by the two atoms' covalent radii, and any within the sum of those radii.

The polymorphs in DFT, with the static energy of the lowest state calculated for each, in meV per atom above the lowest of all and then against the competing mixture:
S1: 0.0, +42.9
S2: +6.2, +49.2
S6: +7.1, +50.0
S9: +7.9, +50.8
S3: +8.4, +51.3
S4: +8.5, +51.5
S27: +8.6, +51.5
S5: +8.8, +51.8
S10: +9.1, +52.0
S24: +9.1, +52.0
S7: +9.5, +52.4
S32: +9.7, +52.6
S157: +11.9, +54.8
S70: +13.2, +56.2
S106: +14.9, +57.8
S255: +15.7, +58.6
S411: +19.0, +61.9
S678: +23.2, +66.2
S1124: +32.0, +74.9
S1299: +51.5, +94.5
In static DFT Ho2Re3H18 lies 42.9 meV/atom above HoH3, Re and H2, which are DFT's lowest mixture of the solids that the potential put in a mixture at any temperature. With the potential's free energies shifted by DFT, the lowest polymorph with DFT and its free energy above the products in meV per atom are S1 at +108.8 at 100 K, S1 at +168.7 at 300 K, S1 at +218.9 at 450 K, S27 at +270.2 at 600 K and S27 at +377.3 at 900 K. On that basis, at 100, 300, 450 and 600 K Ho2Re3H18 is unstable, and would split into HoH3, Re and H2 gas; at 900 K it is unstable, and would split into HoH2, Re and H2 gas.

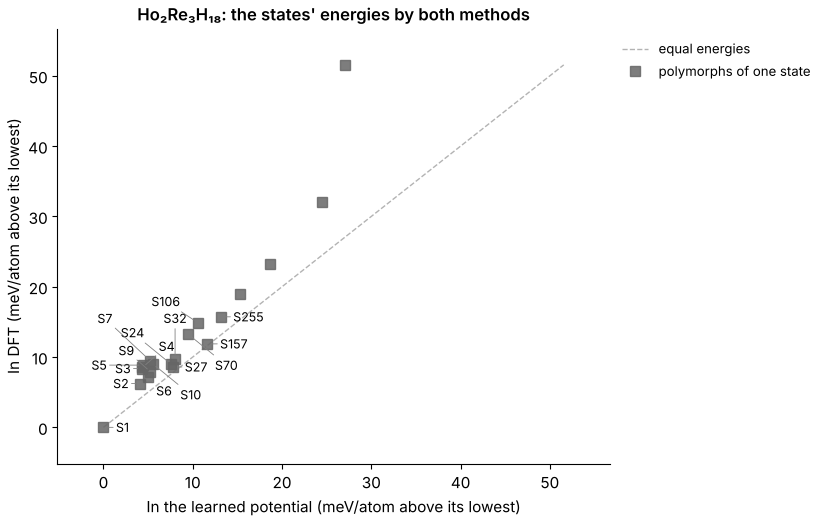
The static energies of the 20 states relaxed in r²SCAN+rVV10 against the learned potential's, by polymorph. Both put S1 lowest. After a common shift the two differ by 5.0 meV/atom, as a root mean square.

## Each polymorph's properties

The polymorphs' properties are for static structures, with no thermal expansion and no shift of the gap by vibrations.

Polymorph S1, which is taken as one ordered structure:
volume: 7.82 Å³/atom
share that is metallic: 1.00
r²SCAN+rVV10 gap: 0.000 eV
density of states at the Fermi level: 0.061 per eV and atom

Polymorph S2, which is taken as one ordered structure:
volume: 7.78 Å³/atom
r²SCAN+rVV10 gap: 1.217 eV
r²SCAN+rVV10 direct gap: 1.314 eV
mean inverse hole mass: 0.32 per electron mass
mean inverse electron mass: 0.33 per electron mass

Polymorph S6, which is taken as one ordered structure:
volume: 7.79 Å³/atom
r²SCAN+rVV10 gap: 1.357 eV
r²SCAN+rVV10 direct gap: 1.440 eV
mean inverse hole mass: 0.23 per electron mass
mean inverse electron mass: 0.32 per electron mass

Polymorph S9, which is taken as one ordered structure:
volume: 7.73 Å³/atom
r²SCAN+rVV10 gap: 1.062 eV
r²SCAN+rVV10 direct gap: 1.104 eV
mean inverse hole mass: 0.55 per electron mass
mean inverse electron mass: 0.27 per electron mass

Polymorph S3, which is taken as one ordered structure:
volume: 7.46 Å³/atom
r²SCAN+rVV10 gap: 1.511 eV
r²SCAN+rVV10 direct gap: 1.511 eV
mean inverse hole mass: 0.39 per electron mass
mean inverse electron mass: 0.38 per electron mass

Polymorph S4, which is taken as one ordered structure:
volume: 7.44 Å³/atom
r²SCAN+rVV10 gap: 1.617 eV
r²SCAN+rVV10 direct gap: 1.665 eV
mean inverse hole mass: 0.12 per electron mass
mean inverse electron mass: 0.27 per electron mass

Polymorph S5, which is taken as one ordered structure:
volume: 7.42 Å³/atom
r²SCAN+rVV10 gap: 1.527 eV
r²SCAN+rVV10 direct gap: 1.612 eV
mean inverse hole mass: 0.28 per electron mass
mean inverse electron mass: 0.26 per electron mass

Polymorph S10, which is taken as one ordered structure:
volume: 7.49 Å³/atom
r²SCAN+rVV10 gap: 1.522 eV
r²SCAN+rVV10 direct gap: 1.597 eV
mean inverse hole mass: 0.38 per electron mass
mean inverse electron mass: 0.62 per electron mass

Polymorph S7, which is taken as one ordered structure:
volume: 7.49 Å³/atom
r²SCAN+rVV10 gap: 1.442 eV
r²SCAN+rVV10 direct gap: 1.445 eV
mean inverse hole mass: 0.24 per electron mass
mean inverse electron mass: 0.38 per electron mass

Polymorph S157, which is taken as one ordered structure:
volume: 7.48 Å³/atom
r²SCAN+rVV10 gap: 1.300 eV
r²SCAN+rVV10 direct gap: 1.479 eV
mean inverse hole mass: 0.37 per electron mass
mean inverse electron mass: 0.13 per electron mass

Polymorph S70, which is taken as one ordered structure:
volume: 7.30 Å³/atom
share that is metallic: 1.00
r²SCAN+rVV10 gap: 0.000 eV
density of states at the Fermi level: 0.079 per eV and atom

Polymorph S106, which is taken as one ordered structure:
volume: 7.52 Å³/atom
r²SCAN+rVV10 gap: 1.619 eV
r²SCAN+rVV10 direct gap: 1.706 eV
mean inverse hole mass: 0.33 per electron mass
mean inverse electron mass: 0.04 per electron mass

Polymorph S255, which is taken as one ordered structure:
volume: 7.49 Å³/atom
r²SCAN+rVV10 gap: 1.273 eV
r²SCAN+rVV10 direct gap: 1.404 eV
mean inverse hole mass: 0.24 per electron mass
mean inverse electron mass: 0.59 per electron mass

Polymorph S411, which is taken as one ordered structure:
volume: 7.32 Å³/atom
r²SCAN+rVV10 gap: 0.294 eV
r²SCAN+rVV10 direct gap: 0.650 eV
mean inverse hole mass: 0.93 per electron mass
mean inverse electron mass: 0.20 per electron mass

Polymorph S678, which is taken as one ordered structure:
volume: 7.72 Å³/atom
r²SCAN+rVV10 gap: 0.741 eV
r²SCAN+rVV10 direct gap: 0.779 eV
mean inverse hole mass: 0.31 per electron mass
mean inverse electron mass: 0.44 per electron mass

Polymorph S1124, which is taken as one ordered structure:
volume: 8.31 Å³/atom
share that is metallic: 1.00
r²SCAN+rVV10 gap: 0.000 eV
net moment: 0.006 μB/atom
density of states at the Fermi level: 0.049 per eV and atom

Polymorph S1299, which is taken as one ordered structure:
volume: 7.55 Å³/atom
share that is metallic: 1.00
r²SCAN+rVV10 gap: 0.000 eV
density of states at the Fermi level: 0.095 per eV and atom

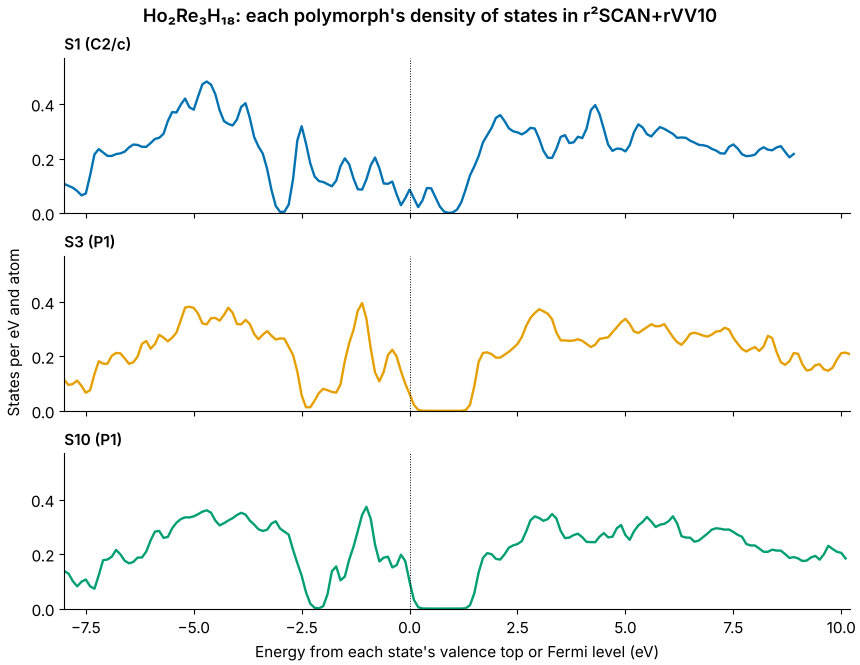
The density of states of S1, S3 and S10, the lowest 3 polymorphs in the potential at 300 K that have DFT. Each state's valence top or Fermi level is put at 0, and each is smeared by 0.1 eV.
